# Charges and bonding: Np4P3Cl7, polymorph S3

The nominal charges in Np4P3Cl7 are Np +4, P -3 and Cl -1.

It is one ordered structure, in space group Pc.

Bader's analysis divides space at the surfaces across which the electron density has no gradient, so that each nucleus has a basin. The basins were found in the density of all electrons, rebuilt from the projector-augmented waves, with the weights of Yu and Trinkle in critic2. The smooth valence density was then added up in them, since a grid can't resolve the cusps at the nuclei.

The cell has 28 atoms, and these vectors in Å, which fix the axes x, y and z and all fractional coordinates: a₁ = (3.9997, 0.0000, 0.0051); a₂ = (-0.0004, 11.0876, -0.0552); a₃ = (-0.0199, -2.7354, 15.7332). The density is that of r²SCAN+rVV10 in VASP at 600 eV, on a 4×2×1 mesh of k-points, and is tabulated on a grid of 60×160×240 points. A Hubbard U − J of 2.2 eV on the f shell of Np is added, as calculated in VASP for this composition, from linear response, and the structure is kept as it was relaxed, without a U and with the relaxation's own spins. The spins are in the lowest collinear order that was found for a cell of 28 atoms, with opposed sublattices.

```
       N       E                     dE             d eps       ncg     rms          rms(c)
DAV:   1     0.239848917916E+04    0.23985E+04   -0.10979E+05  4224   0.160E+03
DAV:   2    -0.209095291338E+03   -0.26076E+04   -0.24094E+04  4568   0.410E+02
DAV:   3    -0.788877938635E+03   -0.57978E+03   -0.49074E+03  4816   0.186E+02
DAV:   4    -0.869336832153E+03   -0.80459E+02   -0.77769E+02  5680   0.624E+01
DAV:   5    -0.874495503127E+03   -0.51587E+01   -0.51257E+01  7528   0.163E+01
DAV:   6    -0.874782693405E+03   -0.28719E+00   -0.28687E+00  7712   0.296E+00    0.358E+01
DAV:   7    -0.823409631509E+03    0.51373E+02   -0.37253E+01  6016   0.143E+01    0.474E+01
DAV:   8    -0.821267851047E+03    0.21418E+01   -0.46647E+00  6528   0.734E+00    0.432E+01
DAV:   9    -0.820606010113E+03    0.66184E+00   -0.13956E+00  6960   0.274E+00    0.365E+01
DAV:  10    -0.836175111518E+03   -0.15569E+02   -0.36756E+01  6688   0.163E+01    0.561E+01
DAV:  11    -0.842631685218E+03   -0.64566E+01   -0.75448E+00  6504   0.731E+00    0.539E+01
DAV:  12    -0.837961004770E+03    0.46707E+01   -0.33101E+00  6760   0.667E+00    0.487E+01
DAV:  13    -0.833391220589E+03    0.45698E+01   -0.37665E+01  6872   0.746E+00    0.261E+01
DAV:  14    -0.836257833030E+03   -0.28666E+01   -0.54781E+00  6200   0.498E+00    0.372E+01
DAV:  15    -0.834934473465E+03    0.13234E+01   -0.59426E-01  7336   0.335E+00    0.334E+01
DAV:  16    -0.834270044484E+03    0.66443E+00   -0.95523E+00  7096   0.501E+00    0.172E+01
DAV:  17    -0.834935772860E+03   -0.66573E+00   -0.33425E-01  5664   0.169E+00    0.177E+01
DAV:  18    -0.836726035724E+03   -0.17903E+01   -0.12462E+00  7272   0.268E+00    0.155E+01
DAV:  19    -0.838892019706E+03   -0.21660E+01   -0.19999E+00  7152   0.425E+00    0.117E+01
DAV:  20    -0.840811270750E+03   -0.19193E+01   -0.32239E+00  7088   0.394E+00    0.908E+00
DAV:  21    -0.842054313206E+03   -0.12430E+01   -0.71175E-01  6728   0.259E+00    0.824E+00
DAV:  22    -0.844328404258E+03   -0.22741E+01   -0.17205E+00  7216   0.374E+00    0.694E+00
DAV:  23    -0.845419268978E+03   -0.10909E+01   -0.15419E+00  7960   0.651E+00    0.513E+00
DAV:  24    -0.845832088910E+03   -0.41282E+00   -0.64114E-01  6928   0.318E+00    0.446E+00
DAV:  25    -0.847054358113E+03   -0.12223E+01   -0.36778E-01  7968   0.377E+00    0.377E+00
DAV:  26    -0.847323729650E+03   -0.26937E+00   -0.46936E-01  7600   0.375E+00    0.289E+00
DAV:  27    -0.847536768939E+03   -0.21304E+00   -0.21222E-01  7160   0.239E+00    0.210E+00
DAV:  28    -0.847660130650E+03   -0.12336E+00   -0.15248E-01  7744   0.194E+00    0.153E+00
DAV:  29    -0.847749020853E+03   -0.88890E-01   -0.87414E-02  7456   0.140E+00    0.134E+00
DAV:  30    -0.847796211284E+03   -0.47190E-01   -0.25514E-02  7176   0.669E-01    0.137E+00
DAV:  31    -0.847836014993E+03   -0.39804E-01   -0.87015E-03  7848   0.589E-01    0.126E+00
DAV:  32    -0.847905303009E+03   -0.69288E-01   -0.47596E-02  7656   0.172E+00    0.929E-01
DAV:  33    -0.847920718440E+03   -0.15415E-01   -0.43591E-02  7392   0.106E+00    0.669E-01
DAV:  34    -0.847932183367E+03   -0.11465E-01   -0.14977E-02  7864   0.502E-01    0.571E-01
DAV:  35    -0.847944113785E+03   -0.11930E-01   -0.38778E-03  7624   0.452E-01    0.521E-01
DAV:  36    -0.847976613897E+03   -0.32500E-01   -0.25400E-02  7376   0.114E+00    0.456E-01
DAV:  37    -0.847983341178E+03   -0.67273E-02   -0.13285E-02  6704   0.399E-01    0.451E-01
DAV:  38    -0.847993247608E+03   -0.99064E-02   -0.21270E-03  7856   0.246E-01    0.434E-01
DAV:  39    -0.848015170259E+03   -0.21923E-01   -0.58294E-03  7640   0.547E-01    0.415E-01
DAV:  40    -0.848025488277E+03   -0.10318E-01   -0.53866E-03  7400   0.363E-01    0.372E-01
DAV:  41    -0.848029332930E+03   -0.38447E-02   -0.14378E-03  7024   0.188E-01    0.337E-01
DAV:  42    -0.848036704270E+03   -0.73713E-02   -0.20189E-03  7536   0.357E-01    0.277E-01
DAV:  43    -0.848054552590E+03   -0.17848E-01   -0.13230E-02  7696   0.837E-01    0.215E-01
DAV:  44    -0.848059009464E+03   -0.44569E-02   -0.71432E-03  6968   0.270E-01    0.209E-01
DAV:  45    -0.848063451277E+03   -0.44418E-02   -0.85069E-04  7888   0.221E-01    0.196E-01
DAV:  46    -0.848069699314E+03   -0.62480E-02   -0.33367E-03  7552   0.386E-01    0.181E-01
DAV:  47    -0.848072325322E+03   -0.26260E-02   -0.20059E-03  6560   0.197E-01    0.182E-01
DAV:  48    -0.848073859939E+03   -0.15346E-02   -0.57061E-04  6896   0.153E-01    0.153E-01
DAV:  49    -0.848076309700E+03   -0.24498E-02   -0.14567E-03  7424   0.274E-01    0.112E-01
DAV:  50    -0.848077741421E+03   -0.14317E-02   -0.11649E-03  6992   0.141E-01    0.998E-02
DAV:  51    -0.848078869414E+03   -0.11280E-02   -0.27045E-04  6752   0.104E-01    0.938E-02
DAV:  52    -0.848079835000E+03   -0.96559E-03   -0.32884E-04  6848   0.109E-01    0.865E-02
DAV:  53    -0.848081102055E+03   -0.12671E-02   -0.38714E-04  7456   0.125E-01    0.804E-02
DAV:  54    -0.848081718353E+03   -0.61630E-03   -0.25502E-04  6696   0.798E-02    0.800E-02
DAV:  55    -0.848082526701E+03   -0.80835E-03   -0.14533E-04  6280   0.760E-02    0.792E-02
DAV:  56    -0.848084346576E+03   -0.18199E-02   -0.60000E-04  6856   0.169E-01    0.761E-02
DAV:  57    -0.848085221296E+03   -0.87472E-03   -0.47048E-04  6656   0.107E-01    0.719E-02
DAV:  58    -0.848085071286E+03    0.15001E-03   -0.90717E-05  4824   0.385E-02    0.721E-02
DAV:  59    -0.848085525327E+03   -0.45404E-03   -0.31631E-05  5072   0.486E-02    0.707E-02
DAV:  60    -0.848089413041E+03   -0.38877E-02   -0.29338E-03  7176   0.405E-01    0.685E-02
DAV:  61    -0.848089785571E+03   -0.37253E-03   -0.99952E-04  5776   0.695E-02    0.718E-02
DAV:  62    -0.848089020761E+03    0.76481E-03   -0.15583E-04  5584   0.910E-02    0.714E-02
DAV:  63    -0.848089231578E+03   -0.21082E-03   -0.28749E-05  4544   0.309E-02    0.705E-02
DAV:  64    -0.848090535736E+03   -0.13042E-02   -0.30765E-04  5656   0.138E-01    0.687E-02
DAV:  65    -0.848095260700E+03   -0.47250E-02   -0.54550E-03  7120   0.537E-01    0.699E-02
DAV:  66    -0.848096698320E+03   -0.14376E-02   -0.27984E-03  6592   0.172E-01    0.729E-02
DAV:  67    -0.848097563205E+03   -0.86488E-03   -0.24942E-04  6320   0.106E-01    0.723E-02
DAV:  68    -0.848097747793E+03   -0.18459E-03   -0.13559E-04  5184   0.362E-02    0.732E-02
DAV:  69    -0.848097506224E+03    0.24157E-03   -0.36178E-05  4672   0.383E-02    0.749E-02
DAV:  70    -0.848096441973E+03    0.10643E-02   -0.32918E-04  5904   0.133E-01    0.815E-02
DAV:  71    -0.848096515306E+03   -0.73333E-04   -0.10703E-04  4384   0.304E-02    0.793E-02
DAV:  72    -0.848096191606E+03    0.32370E-03   -0.30421E-05  5136   0.445E-02    0.805E-02
DAV:  73    -0.848096708618E+03   -0.51701E-03   -0.53954E-05  4784   0.660E-02    0.777E-02
DAV:  74    -0.848099190364E+03   -0.24817E-02   -0.17502E-03  7088   0.314E-01    0.729E-02
DAV:  75    -0.848100752818E+03   -0.15625E-02   -0.17127E-03  6736   0.201E-01    0.780E-02
DAV:  76    -0.848101915632E+03   -0.11628E-02   -0.67957E-04  6720   0.152E-01    0.823E-02
DAV:  77    -0.848103047760E+03   -0.11321E-02   -0.48585E-04  6616   0.155E-01    0.814E-02
DAV:  78    -0.848104864172E+03   -0.18164E-02   -0.15355E-03  7096   0.267E-01    0.801E-02
DAV:  79    -0.848105086625E+03   -0.22245E-03   -0.58311E-04  5344   0.647E-02    0.831E-02
DAV:  80    -0.848105115967E+03   -0.29342E-04   -0.27736E-05  4000   0.155E-02    0.830E-02
DAV:  81    -0.848105618510E+03   -0.50254E-03   -0.92139E-05  5192   0.775E-02    0.810E-02
DAV:  82    -0.848106970826E+03   -0.13523E-02   -0.90052E-04  6696   0.216E-01    0.736E-02
DAV:  83    -0.848107298647E+03   -0.32782E-03   -0.43253E-04  6040   0.604E-02    0.755E-02
DAV:  84    -0.848107301379E+03   -0.27314E-05   -0.20246E-05  3832   0.150E-02
   1 F= -.84810730E+03 E0= -.84810730E+03  d E =-.786216E-20  mag=    -0.0003
```

This is critic2's table, with the atoms in order of atomic number. Volumes are in bohr³, each of 0.14818 Å³. The last column has the valence electrons in each basin, and the columns cp, ncp and mult, which label the sites, aren't used. Nor are Pop and Lap, the sums of the whole density and its Laplacian, which the cusps spoil.

```
* Integrated atomic properties
# Integrable properties 1 to 4
# Id   cp   ncp   Name  Z   mult     Volume            Pop             Lap          electrons
  1    1    1      P    15  --   1.52149205E+02  1.59296750E+01  2.01866156E+00  6.03085529E+00
  2    2    2      P    15  --   1.31085508E+02  1.54605407E+01  1.12262765E-01  5.78552437E+00
  3    3    3      P    15  --   1.71264746E+02  1.53834019E+01  2.34199852E-01  5.78599844E+00
  4    4    4      P    15  --   1.52317009E+02  1.57051050E+01  9.19925298E-01  6.02983743E+00
  5    5    5      P    15  --   1.31076025E+02  1.57353201E+01  1.38161701E-01  5.78627296E+00
  6    6    6      P    15  --   1.70910589E+02  1.54892868E+01  1.08906054E-02  5.78562586E+00
  7    7    7      Cl   17  --   1.98459982E+02  1.77163797E+01  5.78878100E-01  7.72071357E+00
  8    8    8      Cl   17  --   1.84081102E+02  1.84452074E+01  3.85945621E-01  7.69561759E+00
  9    9    9      Cl   17  --   1.90804554E+02  1.75313997E+01 -6.96067405E-02  7.68938869E+00
  10   10   10     Cl   17  --   1.69395888E+02  1.74758563E+01 -8.61484089E-01  7.70509412E+00
  11   11   11     Cl   17  --   1.94822358E+02  1.74879484E+01 -2.79546726E-01  7.70559655E+00
  12   12   12     Cl   17  --   2.20732212E+02  1.77132273E+01 -5.16900056E-01  7.72121293E+00
  13   13   13     Cl   17  --   1.86082299E+02  1.91007063E+01 -1.71648280E-01  7.71400212E+00
  14   14   14     Cl   17  --   1.98805979E+02  1.88511212E+01  3.84975997E-01  7.72108795E+00
  15   15   15     Cl   17  --   1.84376666E+02  1.78080093E+01  8.62437582E-02  7.69538180E+00
  16   16   16     Cl   17  --   1.90662814E+02  1.71964520E+01 -1.11414854E-01  7.68941350E+00
  17   17   17     Cl   17  --   1.69468630E+02  1.71768743E+01 -4.00450107E-01  7.70486524E+00
  18   18   18     Cl   17  --   1.94478063E+02  1.80735727E+01 -1.73881263E-01  7.70532476E+00
  19   19   19     Cl   17  --   2.20937275E+02  1.75300925E+01 -2.80066198E+00  7.72123508E+00
  20   20   20     Cl   17  --   1.85548639E+02  1.76637474E+01 -3.06322715E-01  7.71348536E+00
  21   21   21     Np   93  --   1.38260060E+02  9.71615904E+01  1.19661071E+00  1.29426434E+01
  22   22   22     Np   93  --   1.37823958E+02  8.42414341E+01 -6.98636484E-01  1.31723505E+01
  23   23   23     Np   93  --   1.38863120E+02  8.44924882E+01  3.61931590E-01  1.31638031E+01
  24   24   24     Np   93  --   1.38497472E+02  8.67274323E+01  1.96174646E-01  1.31675685E+01
  25   25   25     Np   93  --   1.38243707E+02  8.63852772E+01 -3.57806468E-01  1.29423822E+01
  26   26   26     Np   93  --   1.37858537E+02  8.41055805E+01 -4.04516640E-01  1.31732868E+01
  27   27   27     Np   93  --   1.39070349E+02  8.45449096E+01  4.49581523E-01  1.31632522E+01
  28   28   28     Np   93  --   1.38337637E+02  8.44269780E+01  7.84326740E-02  1.31681801E+01
------------------------------------------------------------------------------------------------
  Sum                            4.70441438E+03  1.03555961E+03 -8.94091745E-12  2.48000001E+02
```

critic2 took 8.3 s, reading the grids included, with 16 threads (AMD EPYC).

The basins hold 248.000 of the cell's 248 valence electrons, and fill 697.12 of its 697.12 Å³. An atom's charge is the valence count that the calculation gives it, less the electrons N in its basin. Its radius is that of a sphere of the basin's volume.

The moments are sums of VASP's spin density in soft-edged spheres round the atoms, as large as can be without overlapping (radii Np 1.24 Å). They miss the spin between the spheres, so they can lie below VASP's projected moments.

| Site | Atoms | Fractional position | Valence | N | Charge (e) | Volume (Å³) | Radius (Å) | Moment in a sphere (μB) |
| --- | --- | --- | --- | --- | --- | --- | --- | --- |
| Np1 | 1 | 0.017 0.630 0.609 | 15 | 12.943 | +2.057 | 20.49 | 1.70 | +3.70 |
| Np2 | 1 | 0.514 0.235 0.535 | 15 | 13.172 | +1.828 | 20.42 | 1.70 | +3.66 |
| Np3 | 1 | 0.531 0.377 0.781 | 15 | 13.164 | +1.836 | 20.58 | 1.70 | -3.66 |
| Np4 | 1 | 0.534 0.021 0.707 | 15 | 13.168 | +1.832 | 20.52 | 1.70 | +3.66 |
| Np5 | 1 | 0.527 0.130 0.109 | 15 | 12.942 | +2.058 | 20.49 | 1.70 | -3.70 |
| Np6 | 1 | 0.029 0.734 0.036 | 15 | 13.173 | +1.827 | 20.43 | 1.70 | -3.66 |
| Np7 | 1 | 0.013 0.877 0.281 | 15 | 13.163 | +1.837 | 20.61 | 1.70 | +3.66 |
| Np8 | 1 | 0.010 0.521 0.207 | 15 | 13.168 | +1.832 | 20.50 | 1.70 | -3.65 |
| P1 | 1 | 0.002 0.383 0.648 | 5 | 6.031 | -1.031 | 22.55 | 1.75 | 0.00 |
| P2 | 1 | 0.058 0.208 0.689 | 5 | 5.785 | -0.785 | 19.42 | 1.67 | 0.00 |
| P3 | 1 | 0.007 0.060 0.582 | 5 | 5.786 | -0.786 | 25.38 | 1.82 | -0.04 |
| P4 | 1 | 0.541 0.882 0.148 | 5 | 6.030 | -1.030 | 22.57 | 1.75 | 0.00 |
| P5 | 1 | 0.487 0.707 0.189 | 5 | 5.786 | -0.786 | 19.42 | 1.67 | +0.01 |
| P6 | 1 | 0.536 0.559 0.082 | 5 | 5.786 | -0.786 | 25.33 | 1.82 | +0.04 |
| Cl1 | 1 | 0.029 0.486 0.892 | 7 | 7.721 | -0.721 | 29.41 | 1.91 | +0.02 |
| Cl2 | 1 | 0.515 0.507 0.503 | 7 | 7.696 | -0.696 | 27.28 | 1.87 | -0.02 |
| Cl3 | 1 | 0.531 0.764 0.923 | 7 | 7.689 | -0.689 | 28.27 | 1.89 | +0.02 |
| Cl4 | 1 | 0.516 0.623 0.732 | 7 | 7.705 | -0.705 | 25.10 | 1.82 | -0.01 |
| Cl5 | 1 | 0.028 0.875 0.760 | 7 | 7.706 | -0.706 | 28.87 | 1.90 | -0.02 |
| Cl6 | 1 | 0.533 0.178 0.867 | 7 | 7.721 | -0.721 | 32.71 | 1.98 | 0.00 |
| Cl7 | 1 | 0.518 0.801 0.575 | 7 | 7.714 | -0.714 | 27.57 | 1.87 | -0.01 |
| Cl8 | 1 | 0.515 0.986 0.392 | 7 | 7.721 | -0.721 | 29.46 | 1.92 | -0.02 |
| Cl9 | 1 | 0.029 0.007 0.003 | 7 | 7.695 | -0.695 | 27.32 | 1.87 | +0.02 |
| Cl10 | 1 | 0.012 0.265 0.423 | 7 | 7.689 | -0.689 | 28.25 | 1.89 | -0.02 |
| Cl11 | 1 | 0.028 0.123 0.232 | 7 | 7.705 | -0.705 | 25.11 | 1.82 | +0.01 |
| Cl12 | 1 | 0.516 0.375 0.260 | 7 | 7.705 | -0.705 | 28.82 | 1.90 | +0.02 |
| Cl13 | 1 | 0.011 0.677 0.367 | 7 | 7.721 | -0.721 | 32.74 | 1.98 | 0.00 |
| Cl14 | 1 | 0.026 0.301 0.075 | 7 | 7.713 | -0.713 | 27.50 | 1.87 | +0.01 |

For an error bar the charges were found again in r²SCAN+U with lighter settings: 500 eV, a 3×1×1 mesh, a grid of 48×144×192 points and no rVV10.

```
* Integrated atomic properties
# Integrable properties 1 to 4
# Id   cp   ncp   Name  Z   mult     Volume            Pop             Lap          electrons
  1    1    1      P    15  --   1.52017629E+02  1.58972598E+01  4.61393851E+00  6.02942806E+00
  2    2    2      P    15  --   1.31499245E+02  1.57825008E+01 -2.90283970E-01  5.79541123E+00
  3    3    3      P    15  --   1.70914799E+02  1.53165294E+01 -3.02012169E-01  5.77783953E+00
  4    4    4      P    15  --   1.52193404E+02  1.59519125E+01  2.36038183E+00  6.02842987E+00
  5    5    5      P    15  --   1.31489924E+02  1.53867146E+01 -1.46769006E-01  5.79622706E+00
  6    6    6      P    15  --   1.70559823E+02  1.53371748E+01 -9.93352191E-02  5.77735580E+00
  7    7    7      Cl   17  --   1.98263755E+02  1.74126766E+01 -6.64224409E-02  7.72225738E+00
  8    8    8      Cl   17  --   1.84443123E+02  1.73467301E+01  1.34399511E+00  7.69581343E+00
  9    9    9      Cl   17  --   1.90424600E+02  1.71095716E+01  1.07105071E-01  7.68982901E+00
  10   10   10     Cl   17  --   1.69540458E+02  1.70357363E+01 -6.73380545E-01  7.70502535E+00
  11   11   11     Cl   17  --   1.94927092E+02  1.80286212E+01  7.46614026E-01  7.70755001E+00
  12   12   12     Cl   17  --   2.20091440E+02  1.68130186E+01  3.46717376E+00  7.72123126E+00
  13   13   13     Cl   17  --   1.86843714E+02  1.75718461E+01 -5.23543294E-02  7.71249764E+00
  14   14   14     Cl   17  --   1.98601992E+02  1.83090777E+01 -8.42436257E-02  7.72256387E+00
  15   15   15     Cl   17  --   1.84727983E+02  1.70736622E+01  9.49052289E-01  7.69577414E+00
  16   16   16     Cl   17  --   1.90282214E+02  1.72332369E+01  2.10370933E-02  7.68963000E+00
  17   17   17     Cl   17  --   1.69608247E+02  1.68673849E+01 -2.90922818E-01  7.70508984E+00
  18   18   18     Cl   17  --   1.94568374E+02  1.90602909E+01  4.68376500E-01  7.70722188E+00
  19   19   19     Cl   17  --   2.20274474E+02  1.67667200E+01  5.53581899E+00  7.72122358E+00
  20   20   20     Cl   17  --   1.86297698E+02  1.74125572E+01  4.42014157E-02  7.71214710E+00
  21   21   21     Np   93  --   1.38135109E+02  9.98073134E+01 -9.88092943E+00  1.29418381E+01
  22   22   22     Np   93  --   1.37561466E+02  8.72055933E+01 -1.58520505E+00  1.31712643E+01
  23   23   23     Np   93  --   1.38896295E+02  8.39065618E+01 -9.47484200E-02  1.31611025E+01
  24   24   24     Np   93  --   1.38792885E+02  8.75298487E+01  4.45185170E-01  1.31691575E+01
  25   25   25     Np   93  --   1.38119469E+02  8.87510619E+01 -6.06227856E+00  1.29414114E+01
  26   26   26     Np   93  --   1.37594747E+02  8.48028257E+01 -6.49613229E-01  1.31722849E+01
  27   27   27     Np   93  --   1.39114684E+02  8.47667057E+01 -7.75973654E-02  1.31606277E+01
  28   28   28     Np   93  --   1.38629735E+02  8.39342443E+01  2.53216405E-01  1.31697685E+01
------------------------------------------------------------------------------------------------
  Sum                            4.70441438E+03  1.03841738E+03 -8.76670958E-12  2.48000001E+02
```

critic2 took 5.2 s, reading the grids included, with 16 threads (AMD EPYC).

The error bar is the size of the change in each element's mean. It covers the settings, but neither the functional nor the choice of how to divide space.

| Element | First run (e) | Lighter settings (e) | ± |
| --- | --- | --- | --- |
| Np | +1.888 | +1.889 | 0.001 |
| P | -0.867 | -0.867 | 0.000 |
| Cl | -0.707 | -0.708 | 0.000 |

Hirshfeld's rule divides space otherwise. It shares the density at each point among the atoms in proportion to their free, neutral densities, and usually gives smaller charges. Here it was applied to the smooth valence density of the first run.

```
* Integrated atomic properties
# Integrable properties 1 to 4
# Id   cp   ncp   Name  Z   mult     Volume            Pop             Lap          electrons
  1    1    1      P    15  --   1.17173989E+02  1.51056523E+01 -6.08239453E-01  5.21928898E+00
  2    2    2      P    15  --   1.05304134E+02  1.47633649E+01 -5.02832848E-01  5.10144487E+00
  3    3    3      P    15  --   1.41166505E+02  1.47675464E+01 -4.71109650E-01  5.18030596E+00
  4    4    4      P    15  --   1.17331240E+02  1.48817638E+01 -6.01413019E-01  5.21897638E+00
  5    5    5      P    15  --   1.05274150E+02  1.50375408E+01 -5.11644226E-01  5.10163532E+00
  6    6    6      P    15  --   1.40940539E+02  1.48734535E+01 -4.70141955E-01  5.18001811E+00
  7    7    7      Cl   17  --   1.48206808E+02  1.71005407E+01 -1.42133852E+00  7.10853740E+00
  8    8    8      Cl   17  --   1.46825565E+02  1.78537439E+01 -1.34843270E+00  7.10795469E+00
  9    9    9      Cl   17  --   1.52490068E+02  1.69998287E+01 -1.16849261E+00  7.16093796E+00
  10   10   10     Cl   17  --   1.33867432E+02  1.68601073E+01 -1.39420568E+00  7.09361630E+00
  11   11   11     Cl   17  --   1.50230175E+02  1.68954957E+01 -1.31398598E+00  7.11682311E+00
  12   12   12     Cl   17  --   1.66889811E+02  1.71539452E+01 -1.25953541E+00  7.16492023E+00
  13   13   13     Cl   17  --   1.45333375E+02  1.84927805E+01 -1.41533056E+00  7.11011727E+00
  14   14   14     Cl   17  --   1.48374764E+02  1.82353428E+01 -1.43650286E+00  7.10909591E+00
  15   15   15     Cl   17  --   1.47018349E+02  1.72170181E+01 -1.33759839E+00  7.10835604E+00
  16   16   16     Cl   17  --   1.52394640E+02  1.66648891E+01 -1.16186011E+00  7.16096199E+00
  17   17   17     Cl   17  --   1.33937058E+02  1.65615854E+01 -1.38721160E+00  7.09406546E+00
  18   18   18     Cl   17  --   1.50007737E+02  1.74809583E+01 -1.32355893E+00  7.11661033E+00
  19   19   19     Cl   17  --   1.66984760E+02  1.69707561E+01 -1.25623119E+00  7.16501489E+00
  20   20   20     Cl   17  --   1.44984853E+02  1.70554002E+01 -1.39562855E+00  7.10937376E+00
  21   21   21     Np   93  --   2.45105841E+02  9.88008142E+01  3.41092237E+00  1.45697324E+01
  22   22   22     Np   93  --   2.24520229E+02  8.57845138E+01  2.41875487E+00  1.46977871E+01
  23   23   23     Np   93  --   2.37265467E+02  8.60242387E+01  2.52738270E+00  1.46798904E+01
  24   24   24     Np   93  --   2.37919751E+02  8.82647284E+01  2.54240473E+00  1.46888094E+01
  25   25   25     Np   93  --   2.45102755E+02  8.80251465E+01  3.38879477E+00  1.45698586E+01
  26   26   26     Np   93  --   2.24484520E+02  8.56477525E+01  2.41660201E+00  1.46978061E+01
  27   27   27     Np   93  --   2.37765356E+02  8.60760789E+01  2.53548841E+00  1.46785669E+01
  28   28   28     Np   93  --   2.37514507E+02  8.59646274E+01  2.54494439E+00  1.46894947E+01
------------------------------------------------------------------------------------------------
  Sum                            4.70441438E+03  1.03555961E+03  9.71450920E-10  2.48000001E+02
```

critic2 took 15.7 s, reading the grids included, with 16 threads (AMD EPYC).

| Element | Valence | Mean N | Hirshfeld charge (e) | Bader charge (e) |
| --- | --- | --- | --- | --- |
| Np | 15 | 14.659 | +0.341 | +1.888 |
| P | 5 | 5.167 | -0.167 | -0.867 |
| Cl | 7 | 7.123 | -0.123 | -0.707 |

The nominal charges are oxidation states that were assumed with the composition, and not calculated, so they need not be this structure's. Against them the mean Bader charges are Np +1.89 for +4 (47%), P -0.87 for -3 (29%) and Cl -0.71 for -1 (71%).

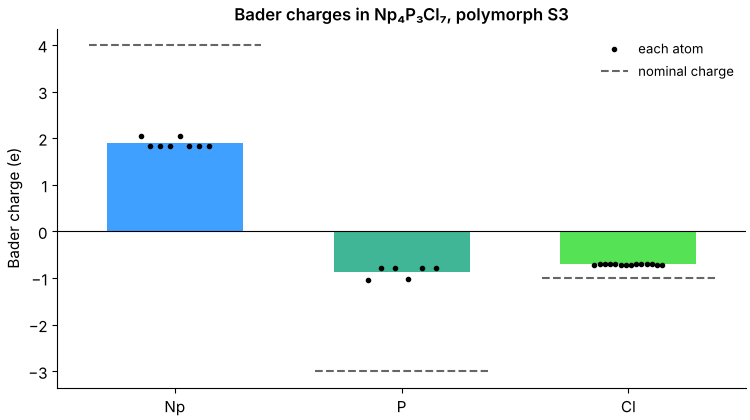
The Bader charge of each atom (dots) and each element's mean (bars), with the assumed nominal charges (dashed).

Neighbours are pairs with no third atom in the sphere that they span, and within 1.2 times either atom's nearest distance, with each distance scaled by the two covalent radii. A contact with under a fifth of the density of the densest one between the same elements is left out, as is one whose line dips twice. Along each pair's straight line the density of all electrons was interpolated, and its least value found. That lies close to the bond critical point of an unbent bond. It is low where closed shells touch, and higher where electrons are shared. Its place divides the distance into two radii.

| Pair | Distance (Å) | In the cell | Least density (e/Å³) | First radius (Å) | Second radius (Å) |
| --- | --- | --- | --- | --- | --- |
| P5–P6 | 2.160 | 1 | 0.763 | 1.17 | 0.99 |
| P2–P3 | 2.161 | 1 | 0.763 | 1.17 | 0.99 |
| P1–P2 | 2.163 | 1 | 0.756 | 1.06 | 1.10 |
| P4–P5 | 2.163 | 1 | 0.755 | 1.06 | 1.10 |
| Np2–Cl10 | 2.736 | 1 | 0.361 | 1.40 | 1.34 |
| Np6–Cl3 | 2.736 | 1 | 0.362 | 1.40 | 1.34 |
| Np2–Cl10 | 2.750 | 1 | 0.347 | 1.40 | 1.35 |
| Np6–Cl3 | 2.751 | 1 | 0.346 | 1.40 | 1.35 |
| Np8–Cl12 | 2.773 | 1 | 0.335 | 1.41 | 1.36 |
| Np4–Cl5 | 2.774 | 1 | 0.335 | 1.41 | 1.36 |
| Np3–Cl1 | 2.788 | 1 | 0.322 | 1.42 | 1.37 |
| Np7–Cl8 | 2.790 | 1 | 0.321 | 1.42 | 1.37 |
| Np3–Cl1 | 2.801 | 1 | 0.308 | 1.43 | 1.37 |
| Np7–Cl8 | 2.803 | 1 | 0.306 | 1.43 | 1.37 |
| Np3–Cl6 | 2.805 | 1 | 0.296 | 1.40 | 1.40 |
| Np1–Cl2 | 2.806 | 1 | 0.304 | 1.40 | 1.40 |
| Np1–Cl4 | 2.806 | 1 | 0.301 | 1.40 | 1.40 |
| Np5–Cl9 | 2.806 | 1 | 0.305 | 1.40 | 1.40 |
| Np5–Cl11 | 2.807 | 1 | 0.303 | 1.43 | 1.38 |
| Np7–Cl13 | 2.807 | 1 | 0.295 | 1.40 | 1.40 |
| Np8–Cl12 | 2.808 | 1 | 0.302 | 1.43 | 1.38 |
| Np4–Cl5 | 2.810 | 1 | 0.301 | 1.43 | 1.38 |
| Np1–Cl4 | 2.813 | 1 | 0.304 | 1.43 | 1.38 |
| Np5–Cl11 | 2.814 | 1 | 0.303 | 1.44 | 1.38 |
| Np5–Cl9 | 2.818 | 1 | 0.302 | 1.41 | 1.41 |
| Np1–Cl2 | 2.819 | 1 | 0.303 | 1.44 | 1.38 |
| Np8–Cl13 | 2.820 | 1 | 0.284 | 1.41 | 1.41 |
| Np4–Cl6 | 2.821 | 1 | 0.283 | 1.41 | 1.41 |
| Np5–Cl14 | 2.868 | 1 | 0.265 | 1.43 | 1.43 |
| Np1–Cl7 | 2.871 | 1 | 0.266 | 1.44 | 1.44 |
| Np5–Cl14 | 2.874 | 1 | 0.257 | 1.44 | 1.44 |
| Np1–Cl7 | 2.877 | 1 | 0.255 | 1.44 | 1.44 |
| Np8–Cl14 | 2.938 | 1 | 0.220 | 1.47 | 1.47 |
| Np4–Cl7 | 2.939 | 1 | 0.219 | 1.47 | 1.47 |
| Np3–Cl4 | 2.962 | 1 | 0.202 | 1.48 | 1.48 |
| Np7–Cl11 | 2.965 | 1 | 0.201 | 1.48 | 1.48 |
| Np2–Cl2 | 3.148 | 1 | 0.136 | 1.57 | 1.57 |
| Np6–Cl9 | 3.156 | 1 | 0.133 | 1.55 | 1.61 |
| Np2–Cl8 | 3.264 | 1 | 0.111 | 1.63 | 1.63 |
| Np6–Cl1 | 3.264 | 1 | 0.111 | 1.63 | 1.63 |
| Np5–Cl12 | 3.297 | 1 | 0.099 | 1.62 | 1.68 |
| Np1–Cl5 | 3.298 | 1 | 0.099 | 1.62 | 1.68 |
| Np3–P1 | 2.842 | 1 | 0.341 | 1.48 | 1.36 |
| Np4–P3 | 2.846 | 1 | 0.341 | 1.48 | 1.37 |
| Np7–P4 | 2.846 | 1 | 0.339 | 1.48 | 1.37 |
| Np8–P6 | 2.846 | 1 | 0.340 | 1.48 | 1.37 |
| Np4–P2 | 2.867 | 1 | 0.284 | 1.49 | 1.38 |
| Np8–P5 | 2.869 | 1 | 0.283 | 1.49 | 1.38 |
| Np3–P2 | 2.883 | 1 | 0.281 | 1.47 | 1.41 |
| Np7–P5 | 2.887 | 1 | 0.279 | 1.47 | 1.41 |
| Np1–P1 | 2.920 | 1 | 0.266 | 1.49 | 1.43 |
| Np5–P4 | 2.925 | 1 | 0.264 | 1.49 | 1.43 |
| Np6–P6 | 2.947 | 1 | 0.278 | 1.50 | 1.44 |
| Np6–P4 | 2.949 | 1 | 0.269 | 1.47 | 1.47 |
| Np2–P3 | 2.950 | 1 | 0.277 | 1.50 | 1.45 |
| Np2–P1 | 2.950 | 1 | 0.269 | 1.48 | 1.48 |
| Np2–P3 | 2.987 | 1 | 0.259 | 1.49 | 1.49 |
| Np6–P6 | 2.987 | 1 | 0.259 | 1.49 | 1.49 |
| Np8–P6 | 2.989 | 1 | 0.254 | 1.49 | 1.49 |
| Np8–P5 | 2.991 | 1 | 0.221 | 1.50 | 1.50 |
| Np4–P2 | 2.994 | 1 | 0.220 | 1.50 | 1.50 |
| Np4–P3 | 2.995 | 1 | 0.252 | 1.50 | 1.50 |
| Np7–P4 | 3.001 | 1 | 0.241 | 1.50 | 1.50 |
| Np3–P1 | 3.004 | 1 | 0.240 | 1.50 | 1.50 |
| Np2–P1 | 3.016 | 1 | 0.236 | 1.51 | 1.51 |
| Np6–P4 | 3.018 | 1 | 0.235 | 1.51 | 1.51 |
| Np3–P2 | 3.026 | 1 | 0.211 | 1.48 | 1.54 |
| Np7–P5 | 3.026 | 1 | 0.211 | 1.48 | 1.54 |
| Np2–P2 | 3.116 | 1 | 0.191 | 1.59 | 1.53 |
| Np6–P5 | 3.116 | 1 | 0.191 | 1.59 | 1.53 |
| Np6–P5 | 3.321 | 1 | 0.146 | 1.66 | 1.66 |
| Np2–P2 | 3.332 | 1 | 0.145 | 1.67 | 1.67 |
| Np3–Np4 | 3.920 | 1 | 0.097 | 1.96 | 1.96 |
| Np7–Np8 | 3.920 | 1 | 0.097 | 1.96 | 1.96 |
| Np6–Np8 | 3.927 | 1 | 0.087 | 1.96 | 1.96 |
| Np2–Np4 | 3.934 | 1 | 0.086 | 1.97 | 1.97 |
| Np6–Np7 | 3.962 | 1 | 0.087 | 1.98 | 1.98 |
| Np2–Np3 | 3.964 | 1 | 0.087 | 1.98 | 1.98 |

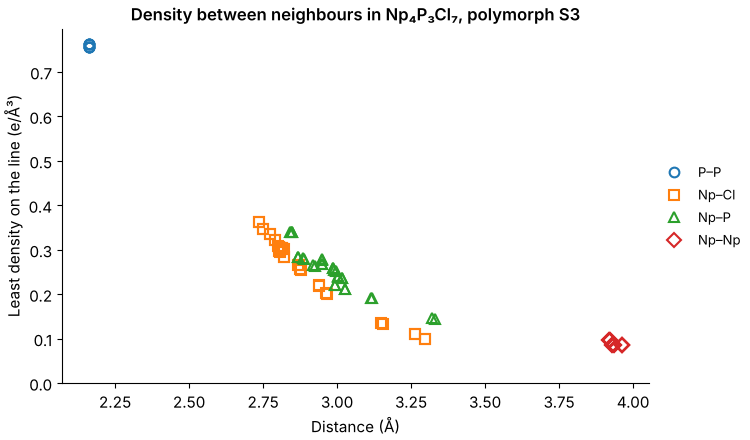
The least electron density on the straight line between each pair of neighbours, against their distance.

This is the density in e/Å³ along the densest contact of each pair of elements, against the share of the way from the first atom to the second.

| Share | P–P, 2.16 Å | Np–Cl, 2.74 Å | Np–P, 2.84 Å | Np–Np, 3.92 Å |
| --- | --- | --- | --- | --- |
| 0.15 | 13.5 | 31.9 | 28.3 | 8.11 |
| 0.20 | 3.49 | 10.5 | 9.21 | 2.87 |
| 0.25 | 1.35 | 4.48 | 4.04 | 1.18 |
| 0.30 | 0.965 | 2.35 | 2.11 | 0.484 |
| 0.35 | 0.878 | 1.28 | 1.14 | 0.221 |
| 0.40 | 0.831 | 0.719 | 0.644 | 0.132 |
| 0.45 | 0.792 | 0.453 | 0.419 | 0.103 |
| 0.50 | 0.768 | 0.364 | 0.345 | 0.0967 |
| 0.55 | 0.764 | 0.393 | 0.355 | 0.103 |
| 0.60 | 0.776 | 0.521 | 0.422 | 0.131 |
| 0.65 | 0.802 | 0.757 | 0.532 | 0.221 |
| 0.70 | 0.88 | 1.12 | 0.667 | 0.485 |
| 0.75 | 1.29 | 1.6 | 0.808 | 1.18 |
| 0.80 | 3.46 | 2.07 | 1.13 | 2.86 |
| 0.85 | 13.5 | 3.68 | 3.67 | 8.04 |

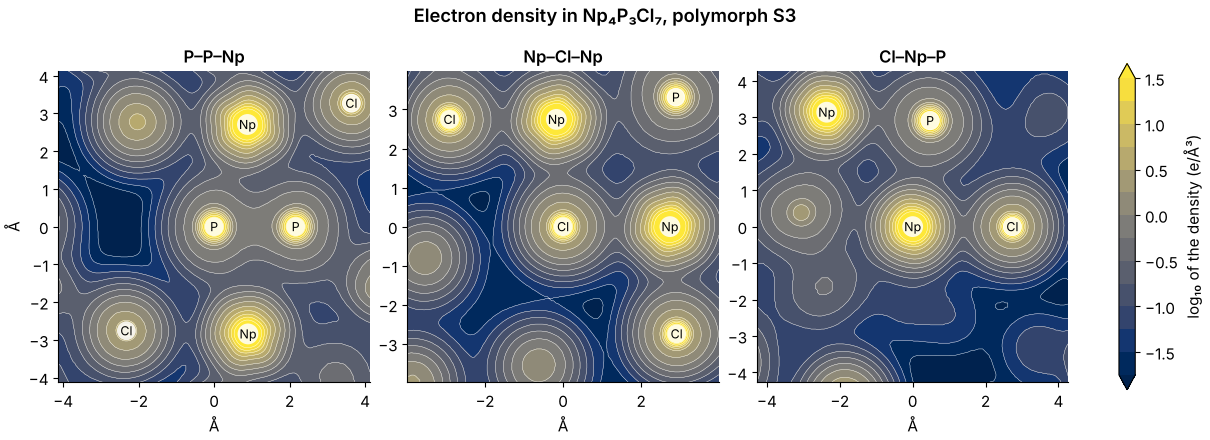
The density of all electrons in planes through P–P–Np, Np–Cl–Np and Cl–Np–P, with contours a quarter of a decade apart. Atoms within 0.35 Å of a plane are labelled.

The electron localisation function, ELF, is near 1 where electrons pair, 0.5 in a uniform gas, and near 0 between closed shells. It was found from the smooth valence orbitals, as the mean of the two spins', on a grid of 24×70×96 points, so it is only qualitative near a nucleus, and means nothing inside the cores. These are its values along the same lines.

| Share | P–P | Np–Cl | Np–P | Np–Np |
| --- | --- | --- | --- | --- |
| 0.25 | 0.56 | 0.81 | 0.80 | 0.72 |
| 0.30 | 0.72 | 0.78 | 0.77 | 0.45 |
| 0.35 | 0.80 | 0.69 | 0.66 | 0.18 |
| 0.40 | 0.82 | 0.48 | 0.46 | 0.10 |
| 0.45 | 0.81 | 0.25 | 0.28 | 0.10 |
| 0.50 | 0.79 | 0.20 | 0.28 | 0.11 |
| 0.55 | 0.77 | 0.36 | 0.46 | 0.10 |
| 0.60 | 0.73 | 0.64 | 0.67 | 0.10 |
| 0.65 | 0.66 | 0.81 | 0.78 | 0.18 |
| 0.70 | 0.54 | 0.86 | 0.81 | 0.46 |
| 0.75 | 0.35 | 0.86 | 0.76 | 0.72 |

| Pair | Mean ELF where the density is least |
| --- | --- |
| P–P | 0.78 |
| Np–Cl | 0.15 |
| Np–P | 0.21 |
| Np–Np | 0.10 |

Its maxima above 0.6 that lie over 0.45 Å from every nucleus mark bonding pairs, lone pairs, or the closed outer shell of an anion or a cation. One this close to a heavy atom can lie inside its core. In a void with almost no density the function is unreliable. Those over 0.5 Å beyond the nearest atom's covalent radius aren't listed. This is the highest beside each site.

| Nearest site | ELF | Fractional position | Distance (Å) | Next nearest | Its distance (Å) |
| --- | --- | --- | --- | --- | --- |
| P2 | 0.93 | 0.917 0.200 0.729 | 0.87 | Np4 | 2.48 |
| P5 | 0.93 | 0.625 0.700 0.229 | 0.86 | Np8 | 2.49 |
| P3 | 0.91 | 0.167 0.071 0.542 | 0.93 | Np2 | 2.30 |
| P6 | 0.91 | 0.375 0.571 0.042 | 0.93 | Np6 | 2.29 |
| Cl14 | 0.90 | 0.042 0.314 0.031 | 0.74 | Cl1 | 3.17 |
| Cl7 | 0.90 | 0.500 0.814 0.531 | 0.74 | Cl8 | 3.18 |
| Cl4 | 0.90 | 0.500 0.686 0.760 | 0.77 | Cl3 | 2.60 |
| Cl11 | 0.90 | 0.042 0.186 0.260 | 0.77 | Cl10 | 2.60 |
| Cl12 | 0.90 | 0.500 0.357 0.302 | 0.74 | Cl10 | 3.05 |
| Cl5 | 0.90 | 0.042 0.857 0.802 | 0.74 | Cl3 | 3.06 |
| Cl2 | 0.90 | 0.500 0.514 0.458 | 0.74 | Np1 | 3.18 |
| Cl9 | 0.90 | 0.042 0.014 0.958 | 0.74 | Np5 | 3.18 |
| Cl3 | 0.90 | 0.542 0.814 0.896 | 0.77 | Cl4 | 3.07 |
| Cl10 | 0.90 | 0.000 0.314 0.396 | 0.76 | Cl12 | 3.07 |
| Cl6 | 0.90 | 0.375 0.171 0.896 | 0.79 | Cl9 | 3.05 |
| Cl13 | 0.90 | 0.167 0.671 0.396 | 0.78 | Cl2 | 3.05 |
| Cl1 | 0.89 | 0.042 0.443 0.927 | 0.80 | Np3 | 3.03 |
| Cl8 | 0.89 | 0.500 0.943 0.427 | 0.81 | Np7 | 3.03 |
| P4 | 0.89 | 0.417 0.886 0.104 | 0.87 | Np6 | 2.40 |
| P1 | 0.89 | 0.125 0.386 0.604 | 0.87 | Np2 | 2.40 |
| Np6 | 0.84 | 0.042 0.700 0.990 | 0.77 | Cl3 | 2.39 |
| Np2 | 0.84 | 0.500 0.200 0.490 | 0.77 | Cl10 | 2.39 |
| Np7 | 0.84 | 0.042 0.943 0.292 | 0.73 | Cl11 | 2.36 |
| Np3 | 0.84 | 0.500 0.443 0.792 | 0.73 | Cl4 | 2.36 |
| Np8 | 0.84 | 0.042 0.457 0.188 | 0.73 | Cl14 | 2.27 |
| Np4 | 0.84 | 0.500 0.957 0.688 | 0.74 | Cl7 | 2.27 |
| Np1 | 0.83 | 0.917 0.686 0.635 | 0.79 | Cl7 | 2.36 |
| Np5 | 0.83 | 0.417 0.143 0.073 | 0.76 | Cl9 | 2.31 |

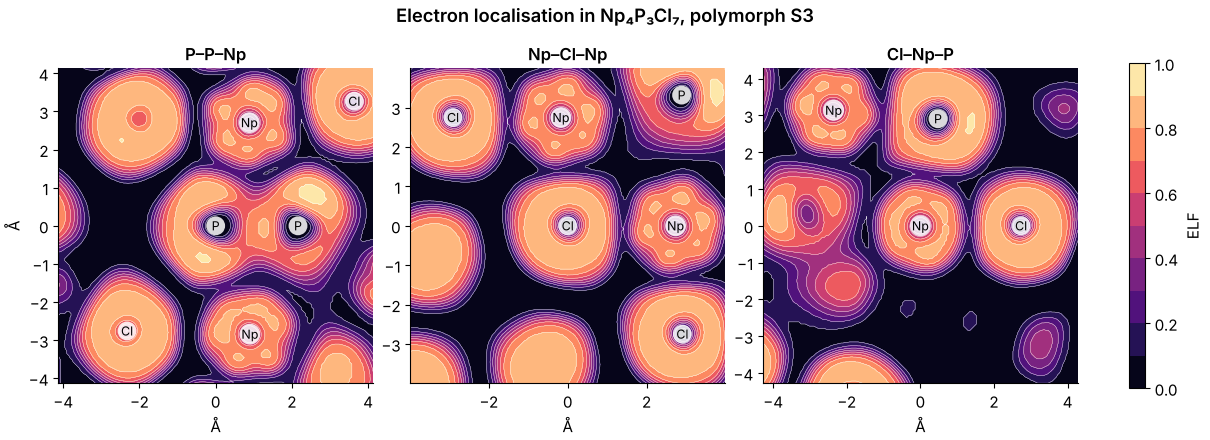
The electron localisation function of the valence electrons in planes through P–P–Np, Np–Cl–Np and Cl–Np–P. Atoms within 0.35 Å of a plane are labelled, and values inside their cores mean nothing. Any specks or ragged edges where the density is low are numerical noise.

VASP averages an electron's electrostatic energy in the smooth density over a small sphere round each nucleus. Between atoms of one element, a lower energy tends to bind the core electrons more tightly. It isn't a core level, which also feels exchange and correlation, and the true shape of the atom's own shells inside its sphere. So calculated core levels can split by more or less. These are VASP's values in eV, with the atoms in order of atomic number.

```
 average (electrostatic) potential at core
       1-130.7192       2-131.7704       3-130.6085       4-130.7189       5-131.7703
       6-130.6100       7-148.0538       8-148.0352       9-147.3967      10-148.2614
      11-148.0137      12-147.4716      13-148.1285      14-148.0464      15-148.0218
      16-147.3963      17-148.2462      18-148.0050      19-147.4695      20-148.1253
      21-106.5759      22-105.8567      23-106.0142      24-105.9777      25-106.5690
      26-105.8611      27-106.0195      28-105.9739
```

| Site | Energy at the core (eV) | Below the element's mean (eV) | Madelung potential of the Bader charges (V) | Of the nominal charges (V) |
| --- | --- | --- | --- | --- |
| Np1 | -106.576 | +0.47 | -14.65 | -24.36 |
| Np2 | -105.857 | -0.25 | -13.69 | -36.04 |
| Np3 | -106.014 | -0.09 | -13.04 | -32.18 |
| Np4 | -105.978 | -0.13 | -13.01 | -32.40 |
| Np5 | -106.569 | +0.46 | -14.67 | -24.39 |
| Np6 | -105.861 | -0.24 | -13.68 | -36.05 |
| Np7 | -106.019 | -0.09 | -13.04 | -32.16 |
| Np8 | -105.974 | -0.13 | -13.01 | -32.42 |
| P1 | -130.719 | -0.31 | +10.66 | +21.00 |
| P2 | -131.770 | +0.74 | +8.31 | +15.12 |
| P3 | -130.608 | -0.42 | +6.96 | +15.18 |
| P4 | -130.719 | -0.31 | +10.64 | +20.97 |
| P5 | -131.770 | +0.74 | +8.33 | +15.16 |
| P6 | -130.610 | -0.42 | +6.97 | +15.23 |
| Cl1 | -148.054 | +0.15 | +5.59 | +8.52 |
| Cl2 | -148.035 | +0.13 | +5.65 | +12.19 |
| Cl3 | -147.397 | -0.51 | +3.83 | +8.31 |
| Cl4 | -148.261 | +0.36 | +6.41 | +13.49 |
| Cl5 | -148.014 | +0.11 | +5.28 | +12.49 |
| Cl6 | -147.472 | -0.43 | +5.30 | +9.26 |
| Cl7 | -148.129 | +0.22 | +6.33 | +11.92 |
| Cl8 | -148.046 | +0.14 | +5.58 | +8.50 |
| Cl9 | -148.022 | +0.12 | +5.63 | +12.17 |
| Cl10 | -147.396 | -0.51 | +3.82 | +8.31 |
| Cl11 | -148.246 | +0.34 | +6.39 | +13.43 |
| Cl12 | -148.005 | +0.10 | +5.27 | +12.46 |
| Cl13 | -147.470 | -0.44 | +5.31 | +9.28 |
| Cl14 | -148.125 | +0.22 | +6.34 | +11.92 |

The Madelung potentials are Ewald sums over point charges at the other nuclei. A higher one binds electrons more tightly, but it leaves out the atom's own charge and the shapes of its neighbours, so it need not follow small shifts. Their energy, E = ½ Σ qV, is -5.47 eV per atom with the Bader charges and -26.08 with the nominal ones.
